# Photoelasticity: Sn2B2OF8, polymorph S4

The nominal charges in Sn2B2OF8 are Sn +2, B +3, O -2 and F -1.

The state of this polymorph that was run is S8.

The modes are from r²SCAN+rVV10, and the response to a field from r²SCAN, in our DFT code.

A strain changes the refractive indices. The photoelastic tensor p is the slope of the inverse of ε∞ against the strain.

The relaxed cell was strained in each of the six ways, in both senses, with the atoms held at their fractional places. The stress in GPa, positive in tension, and the forces in eV/Å are from r²SCAN+rVV10 on a mesh of 6×5×3 k-points. ε∞ is from r²SCAN on a mesh of 5×3×2. Shears are engineering strains, and tensors are listed as xx, yy, zz, yz, xz and xy. Our DFT code returned:

```
strain xx +1%
stress 1.8392 0.6887 0.7713 0.1504 0.0459 -0.0606
ε∞ 2.721703 2.726244 2.888358 0.034687 -0.033324 -0.032503
B1 0.08316 0.00928 0.09143
B2 -0.03345 -0.00170 -0.04405
B3 0.04069 0.01852 0.09261
B4 -0.03446 0.00483 -0.03815
O1 -0.03592 0.01371 -0.04527
O2 -0.03315 0.01365 -0.04438
F1 -0.16713 0.01260 0.11750
F2 0.12439 -0.04499 -0.08690
F3 -0.06097 -0.00733 -0.02899
F4 0.09052 0.01155 0.01667
F5 0.13502 0.12031 -0.00597
F6 0.01026 -0.04123 0.04729
F7 -0.30417 0.02832 -0.06464
F8 0.17635 -0.10611 0.02138
F9 -0.16223 0.01018 0.11431
F10 0.14357 -0.04868 -0.10621
F11 0.06894 -0.00286 -0.02786
F12 0.08440 0.00615 0.00801
F13 0.12986 0.11899 -0.00620
F14 0.00909 -0.04259 0.04678
F15 -0.27640 0.02513 -0.04747
F16 0.18058 -0.10583 0.01859
Sn1 -0.06948 0.07238 0.08490
Sn2 0.04934 -0.06431 -0.10562
Sn3 -0.08427 0.07632 0.09642
Sn4 -0.06452 -0.07629 -0.10420

strain xx -1%
stress -1.9624 -0.7377 -0.8023 -0.1690 -0.0412 0.0761
ε∞ 2.735576 2.745896 2.909825 0.034225 -0.031697 -0.028452
B1 -0.10160 -0.00916 -0.10385
B2 0.03397 -0.00098 0.04661
B3 -0.05741 -0.01546 -0.10224
B4 0.03443 -0.00768 0.04404
O1 0.03526 -0.01622 0.04318
O2 0.03074 -0.01256 0.04119
F1 0.17039 -0.01397 -0.12170
F2 -0.13062 0.05031 0.09446
F3 0.06800 0.00252 0.02826
F4 -0.09620 -0.00604 -0.01209
F5 -0.13618 -0.12330 0.00691
F6 -0.01173 0.04310 -0.04802
F7 0.33030 -0.03221 0.07360
F8 -0.17898 0.10930 -0.02095
F9 0.16681 -0.01113 -0.12092
F10 -0.14742 0.05302 0.11011
F11 -0.07832 -0.00253 0.02340
F12 -0.09177 -0.00202 -0.00572
F13 -0.12986 -0.12129 0.00636
F14 -0.00890 0.04290 -0.04594
F15 0.29825 -0.02838 0.05365
F16 -0.18415 0.11155 -0.01886
Sn1 0.07553 -0.07724 -0.09059
Sn2 -0.05620 0.07235 0.10391
Sn3 0.09359 -0.08437 -0.09751
Sn4 0.07204 0.07945 0.11269

strain yy +1%
stress 0.6963 2.1097 0.7214 -0.0918 0.0942 0.0412
ε∞ 2.720280 2.734456 2.887677 0.034575 -0.031052 -0.030593
B1 -0.04904 -0.04870 -0.11659
B2 -0.10531 0.03168 0.02598
B3 -0.04180 -0.05278 -0.11452
B4 -0.10606 0.01029 0.02914
O1 0.02323 0.18984 0.06355
O2 0.01992 0.19335 0.06478
F1 -0.04157 -0.00212 0.00086
F2 0.01802 -0.06913 -0.04338
F3 -0.02440 -0.01046 -0.03652
F4 0.01076 0.04285 0.02786
F5 0.09611 0.24813 -0.00997
F6 -0.00392 -0.23501 0.12387
F7 -0.03319 0.00012 -0.01886
F8 0.12156 -0.22299 0.02052
F9 -0.03962 -0.00607 -0.00026
F10 0.02289 -0.05805 -0.05596
F11 0.00639 -0.01042 -0.03479
F12 0.00925 0.04245 0.02815
F13 0.10429 0.26403 -0.00891
F14 -0.00889 -0.22772 0.11961
F15 -0.03608 -0.00269 -0.01066
F16 0.12030 -0.20227 0.01327
Sn1 -0.04069 0.15390 0.03877
Sn2 0.03145 -0.08359 -0.07473
Sn3 -0.03672 0.14755 0.03822
Sn4 -0.01688 -0.09219 -0.06945

strain yy -1%
stress -0.7299 -2.2635 -0.7541 0.1073 -0.0938 -0.0475
ε∞ 2.737357 2.737666 2.910664 0.034525 -0.034043 -0.030352
B1 0.05200 0.05453 0.12964
B2 0.12187 -0.02708 -0.02546
B3 0.04443 0.06182 0.12940
B4 0.12118 -0.00179 -0.02527
O1 -0.03132 -0.20327 -0.07735
O2 -0.02935 -0.20293 -0.07976
F1 0.03897 0.00231 0.00203
F2 -0.01896 0.07250 0.04520
F3 0.02720 0.01108 0.04021
F4 -0.00813 -0.04551 -0.02932
F5 -0.10363 -0.26786 0.01217
F6 0.00358 0.25064 -0.13335
F7 0.03537 0.00005 0.02012
F8 -0.12831 0.23073 -0.02111
F9 0.03869 0.00687 0.00046
F10 -0.02169 0.05962 0.05458
F11 -0.00721 0.01082 0.03500
F12 -0.00667 -0.04657 -0.03268
F13 -0.11140 -0.28513 0.01018
F14 0.01043 0.24158 -0.12724
F15 0.03538 0.00357 0.00980
F16 -0.12660 0.21017 -0.01377
Sn1 0.04065 -0.16199 -0.03837
Sn2 -0.03247 0.09040 0.07150
Sn3 0.03802 -0.15865 -0.03222
Sn4 0.01799 0.09406 0.07560

strain zz +1%
stress 0.7661 0.7121 1.8389 0.0616 -0.0567 -0.0097
ε∞ 2.720395 2.727489 2.881996 0.031134 -0.028895 -0.028799
B1 -0.02288 0.03770 -0.00076
B2 0.12555 0.00443 0.00742
B3 -0.02431 0.04332 0.02130
B4 0.12725 0.00795 0.00264
O1 -0.06756 0.01619 -0.15624
O2 -0.07170 0.01990 -0.16028
F1 -0.11516 0.00266 0.25072
F2 0.09065 -0.03801 -0.19102
F3 -0.01960 -0.02951 -0.06334
F4 0.01607 0.02430 0.04220
F5 0.04750 0.03627 0.00714
F6 -0.01511 -0.10875 0.17864
F7 -0.09041 0.01796 -0.05565
F8 0.05457 -0.01748 0.01899
F9 -0.11714 -0.00327 0.25563
F10 0.11137 -0.03974 -0.22771
F11 0.00683 -0.02564 -0.06083
F12 0.01174 0.02606 0.04139
F13 0.05106 0.03753 0.00855
F14 -0.02243 -0.10501 0.17379
F15 -0.08566 0.01075 -0.03830
F16 0.05227 -0.01219 0.01723
Sn1 -0.02853 0.09539 0.06364
Sn2 0.02711 -0.04393 -0.09669
Sn3 -0.02268 0.09080 0.06583
Sn4 -0.01879 -0.04768 -0.10429

strain zz -1%
stress -0.8075 -0.7634 -1.9399 -0.0698 0.0710 0.0143
ε∞ 2.737155 2.744732 2.916632 0.038165 -0.036438 -0.032275
B1 0.02615 -0.04565 -0.00361
B2 -0.14146 -0.00553 -0.01400
B3 0.02827 -0.04852 -0.02485
B4 -0.14465 -0.00854 -0.00467
O1 0.07420 -0.01590 0.17025
O2 0.07691 -0.01641 0.17399
F1 0.12158 -0.00491 -0.26216
F2 -0.10012 0.04232 0.20269
F3 0.02202 0.03328 0.07055
F4 -0.01426 -0.02543 -0.04416
F5 -0.04728 -0.03597 -0.00782
F6 0.01540 0.11740 -0.18442
F7 0.09394 -0.01740 0.05602
F8 -0.05330 0.01341 -0.01693
F9 0.12536 0.00175 -0.27015
F10 -0.11977 0.04304 0.23709
F11 -0.00707 0.02896 0.06463
F12 -0.00983 -0.02903 -0.04638
F13 -0.05007 -0.03712 -0.01008
F14 0.02482 0.11187 -0.17753
F15 0.08563 -0.00853 0.03504
F16 -0.05089 0.00987 -0.01600
Sn1 0.02844 -0.10081 -0.06925
Sn2 -0.02809 0.04948 0.09441
Sn3 0.02346 -0.09882 -0.06624
Sn4 0.02062 0.04718 0.11355

strain yz +2%
stress 0.2958 -0.2503 0.0969 1.5763 -0.0245 0.1865
ε∞ 2.733215 2.735884 2.896486 0.042563 -0.031816 -0.030694
B1 -0.09016 -0.23471 0.07608
B2 0.04662 0.00097 0.00490
B3 -0.12204 -0.21953 0.08993
B4 0.04760 0.00186 0.00700
O1 0.04623 0.10493 0.10334
O2 0.05093 0.10788 0.11273
F1 -0.00085 0.05847 0.03716
F2 0.03276 -0.11643 -0.08901
F3 -0.03123 -0.08010 -0.06302
F4 0.02347 0.04676 0.05227
F5 0.01800 0.00713 0.11329
F6 -0.02366 0.26656 -0.28504
F7 0.00460 -0.05822 0.01089
F8 -0.03609 0.05358 -0.06211
F9 0.00880 0.06175 0.02657
F10 0.04239 -0.14417 -0.09709
F11 0.00759 -0.07111 -0.05730
F12 0.01257 0.05455 0.05947
F13 0.01470 0.00984 0.12006
F14 -0.01140 0.25364 -0.27752
F15 0.00269 -0.04087 -0.01386
F16 -0.03350 0.03879 -0.05282
Sn1 -0.01679 0.07962 0.19042
Sn2 0.01994 -0.12495 -0.09970
Sn3 -0.00416 0.07289 0.18748
Sn4 -0.00904 -0.12913 -0.09417

strain yz -2%
stress -0.3421 0.1464 -0.1662 -1.6026 0.0235 -0.1864
ε∞ 2.724498 2.736526 2.901955 0.026079 -0.033242 -0.030195
B1 0.09729 0.21991 -0.05126
B2 -0.04618 -0.00129 -0.00993
B3 0.12839 0.20920 -0.06326
B4 -0.04859 -0.00128 -0.00864
O1 -0.04758 -0.11531 -0.12490
O2 -0.05371 -0.11606 -0.13559
F1 0.00191 -0.05887 -0.03130
F2 -0.03782 0.12781 0.09941
F3 0.03309 0.08792 0.08008
F4 -0.02363 -0.05690 -0.06331
F5 -0.02337 -0.00876 -0.11459
F6 0.02072 -0.23964 0.26233
F7 0.00307 0.05824 -0.00966
F8 0.03292 -0.05870 0.06487
F9 -0.00596 -0.06158 -0.02329
F10 -0.04642 0.15251 0.10550
F11 -0.00918 0.07771 0.07003
F12 -0.01084 -0.06642 -0.07373
F13 -0.01971 -0.01144 -0.12198
F14 0.01150 -0.22905 0.25684
F15 0.00178 0.04266 0.01102
F16 0.03125 -0.04304 0.05539
Sn1 0.01860 -0.10058 -0.20427
Sn2 -0.02252 0.14445 0.10988
Sn3 0.00549 -0.09500 -0.19494
Sn4 0.00951 0.14351 0.11532

strain xz +2%
stress 0.0478 0.1618 -0.1601 -0.0235 1.4949 0.1850
ε∞ 2.725351 2.737683 2.905446 0.036535 -0.025981 -0.030604
B1 0.22108 -0.10884 -0.14589
B2 -0.08501 0.04088 0.28723
B3 0.20760 -0.11814 -0.17689
B4 -0.07799 0.05065 0.27707
O1 -0.08975 0.00337 -0.13495
O2 -0.09196 0.00588 -0.14256
F1 0.28162 0.00223 -0.27314
F2 -0.21759 0.05910 0.26228
F3 -0.06854 -0.02203 -0.02798
F4 0.03565 0.00272 0.04715
F5 -0.01725 0.02114 0.10591
F6 0.10085 -0.00787 -0.01868
F7 -0.17272 0.00975 -0.17590
F8 0.04084 -0.01972 0.11855
F9 0.27655 0.00934 -0.26835
F10 -0.25484 0.06213 0.30883
F11 -0.06022 -0.01853 -0.01588
F12 0.01460 -0.02092 0.01961
F13 -0.01818 0.01397 0.10705
F14 0.09700 -0.00621 -0.02726
F15 -0.12502 0.00481 -0.15257
F16 0.03748 -0.02081 0.11758
Sn1 0.04567 0.01994 -0.06279
Sn2 -0.06873 -0.00441 0.02375
Sn3 0.07399 0.04359 -0.03224
Sn4 -0.08513 -0.00204 -0.01992

strain xz -2%
stress -0.1264 -0.2144 0.0950 0.0247 -1.4861 -0.1810
ε∞ 2.732607 2.734892 2.893646 0.032825 -0.038973 -0.030373
B1 -0.22370 0.10480 0.12207
B2 0.06011 -0.04160 -0.28435
B3 -0.20638 0.11631 0.15268
B4 0.05207 -0.05153 -0.27058
O1 0.10147 -0.00456 0.15057
O2 0.10133 -0.00427 0.15702
F1 -0.26080 -0.00384 0.25468
F2 0.20503 -0.05005 -0.24291
F3 0.07060 0.02219 0.02886
F4 -0.03909 -0.00259 -0.04512
F5 0.01123 -0.02630 -0.10585
F6 -0.10311 0.01335 0.01364
F7 0.19460 -0.00941 0.18459
F8 -0.04471 0.02005 -0.12192
F9 -0.25462 -0.00998 0.24731
F10 0.24273 -0.05486 -0.28935
F11 0.05388 0.01822 0.01387
F12 -0.01937 0.01986 -0.02058
F13 0.01302 -0.01918 -0.10779
F14 -0.09734 0.00989 0.02411
F15 0.14220 -0.00317 0.15881
F16 -0.04156 0.02311 -0.12136
Sn1 -0.04247 -0.02233 0.06072
Sn2 0.06459 0.00561 -0.02375
Sn3 -0.06718 -0.04984 0.03459
Sn4 0.08749 0.00012 0.03002

strain xy +2%
stress -0.1682 0.0551 -0.0388 0.1839 0.1833 1.2446
ε∞ 2.723936 2.734591 2.899061 0.034969 -0.032011 -0.026848
B1 -0.06880 -0.03685 -0.07158
B2 0.04303 -0.22093 0.06265
B3 -0.04488 -0.04483 -0.09454
B4 0.07368 -0.20057 0.05379
O1 0.07576 -0.01692 0.04327
O2 0.07356 -0.01048 0.04577
F1 0.03678 -0.11509 -0.00806
F2 -0.08840 0.06049 0.02681
F3 -0.01070 -0.03413 -0.01057
F4 0.03232 0.01148 0.01608
F5 0.23583 0.22335 0.01714
F6 -0.09629 -0.02692 -0.02751
F7 0.08759 -0.11701 0.00544
F8 -0.26701 0.26718 -0.03331
F9 0.02199 -0.11830 0.00854
F10 -0.09445 0.07201 0.03585
F11 -0.00405 -0.00026 -0.00977
F12 0.01010 -0.00382 -0.00838
F13 0.23300 0.21807 0.01395
F14 -0.09471 -0.03550 -0.02230
F15 0.07470 -0.11480 0.00131
F16 -0.26538 0.25047 -0.02652
Sn1 0.04700 -0.04279 -0.03763
Sn2 -0.02810 0.04843 0.01683
Sn3 0.07538 -0.01385 -0.00305
Sn4 -0.05792 0.00157 0.00576

strain xy -2%
stress 0.1045 -0.1219 0.0089 -0.1890 -0.1828 -1.2425
ε∞ 2.733729 2.738257 2.899501 0.034173 -0.033027 -0.034187
B1 0.06924 0.03690 0.07048
B2 -0.01377 0.22052 -0.05905
B3 0.04476 0.04704 0.09460
B4 -0.04609 0.20026 -0.04707
O1 -0.07780 0.01408 -0.04931
O2 -0.07653 0.01164 -0.05246
F1 -0.03102 0.11397 0.00497
F2 0.08775 -0.05818 -0.02354
F3 0.01572 0.03105 0.01166
F4 -0.03489 -0.00981 -0.01387
F5 -0.25134 -0.24526 -0.01647
F6 0.09265 0.02946 0.02505
F7 -0.07788 0.12135 0.00052
F8 0.24547 -0.25060 0.03041
F9 -0.01518 0.11792 -0.01402
F10 0.09520 -0.07132 -0.03521
F11 -0.00582 -0.00322 0.00762
F12 -0.01450 0.00352 0.00765
F13 -0.24700 -0.24000 -0.01442
F14 0.09303 0.03680 0.02132
F15 -0.06815 0.11942 0.00278
F16 0.24356 -0.23257 0.02338
Sn1 -0.04367 0.04205 0.03437
Sn2 0.02026 -0.04417 -0.01739
Sn3 -0.06961 0.01015 0.00428
Sn4 0.06562 -0.00102 0.00368
```

For the strain xx, ε∞ xx has the slope (2.721703 − 2.735576)/0.02 = -0.6936. The slope of the inverse is −ε∞⁻¹ (slope) ε∞⁻¹. Here and for the indices, ε∞ is the unstrained one of the permittivity's run, from a mesh of 5×3×2, whose xx, yy, zz, yz, xz and xy are 2.7302, 2.7375, 2.9009, 0.0349, -0.0322, -0.0301. With the light's pairs xx, yy, zz, yz, xz and xy as rows and the strains as columns, and averaged over the symmetry, p with the atoms held is:

```
 0.094   0.114   0.111  -0.029   0.023   0.032
 0.132   0.022   0.114   0.003  -0.009   0.012
 0.128   0.136   0.204   0.017  -0.036   0.001
-0.006  -0.002   0.040  -0.052  -0.012  -0.003
 0.012  -0.016  -0.043  -0.005  -0.041  -0.003
 0.029   0.003  -0.020   0.001   0.001  -0.024
```

The strain's forces shift the atoms by the inverse of the force constants times those forces, and the Raman tensors turn the shifts into a further change of ε∞, 4π/V times their product. That adds:

```
 0.310   0.149   0.126   0.045   0.001  -0.003
 0.122   0.232   0.143   0.034  -0.001  -0.008
 0.175   0.147   0.204   0.095  -0.030  -0.014
 0.033  -0.001   0.023   0.101  -0.013   0.006
 0.014   0.013  -0.011  -0.036   0.026  -0.006
-0.012   0.001   0.000  -0.005   0.007   0.039
```

So the whole tensor is:

```
 0.404   0.263   0.237   0.015   0.025   0.030
 0.254   0.254   0.256   0.037  -0.010   0.004
 0.303   0.283   0.408   0.112  -0.066  -0.012
 0.027  -0.004   0.062   0.049  -0.024   0.003
 0.026  -0.003  -0.055  -0.041  -0.016  -0.008
 0.017   0.004  -0.020  -0.004   0.008   0.015
```

The strain zz was repeated from a mesh of 6×5×3, which returned these values of ε∞ for its two senses:

```
2.721432 2.728393 2.882777 0.031382 -0.028557 -0.028382
2.738205 2.745638 2.917576 0.038448 -0.036085 -0.031853
```

Its largest entry is p₃₃ = 0.408. The tests of the frequencies move the ions' part by up to 0.0009, and the Raman tensors' error by up to 0.0091. That repeat moves its column by up to 0.0010. In quadrature, and rounded up, that is ±0.010. The cutoff and the size of the strains weren't tested.

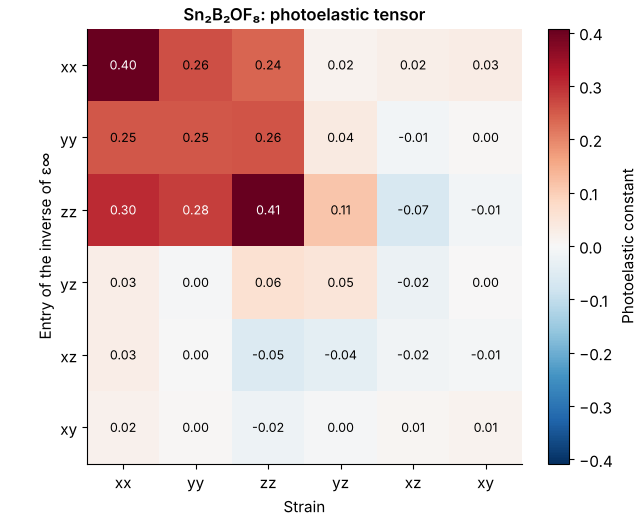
The photoelastic constants of polymorph S4 of Sn2B2OF8, with the atoms free: the change of each entry of the inverse of ε∞ for each strain.

The same stresses and forces give the elastic constants in GPa, with the atoms free:

```
 36.2   10.1   11.3    1.0    7.6    1.0
 10.1   61.3   22.9  -16.2    2.1    2.2
 11.3   22.9   60.1   -7.8    2.5   -0.9
  1.0  -16.2   -7.8   20.8   -0.5    2.1
  7.6    2.1    2.5   -0.5   10.9    1.3
  1.0    2.2   -0.9    2.1    1.3   15.2
```

Their inverse gives the strains for a pressure of 1 GPa as -2.5531, -1.2544, -0.9440, -1.1802, 2.1614, 0.2807%. Through p, ε∞ then changes by 0.11487, 0.09598 and 0.15141 along x, y and z, and over 2n that is 0.03476, 0.02901 and 0.04445 in the index for each GPa.

Sound bends light in proportion to n⁶p²/ρv³. The density ρ is 4313 kg/m³, and the speed v of a compression along each axis, taken as √(C/ρ) with that axis's own constant, is 2896, 3769 and 3732 m/s. With the light's polarisation as rows and the sound's direction as columns, the figures in 10⁻¹⁵ s³/kg are:

```
31.65   6.10   5.11
12.63   5.73   6.02
21.44   8.49  18.10
```

That leaves out the coupling to shear waves along an axis of low symmetry.

The error bars are numerical, and rounded up. They leave out the functional's own error, which is usually the larger, and all effects of temperature.

```
Our DFT code, r²SCAN+rVV10, the stress and forces of a strained cell: 26 atoms (P1 at rest), 6×5×3 k-points, 500 eV, 7 s (median of 12 runs) on one NVIDIA GB200 GPU
Our DFT code, r²SCAN, ε∞ of a strained cell: 26 atoms (P1 at rest), 5×3×2 k-points, 500 eV, 19 s (median of 12 runs) on one NVIDIA GB200 GPU
Our DFT code, r²SCAN, ε∞ of a strained cell, from a finer mesh: 26 atoms (P1 at rest), 6×5×3 k-points, 500 eV, 45 s (median of 2 runs) on one NVIDIA GB200 GPU
```
